# Absorption with the atoms in motion: Mg3TeI10, polymorph S1

The nominal charges in Mg3TeI10 are Mg +2, Te +4 and I -1.

## Absorption with the atoms in motion, of Mg3TeI10 in polymorph S1

Structure: S1 (P-1), 28 atoms

Displacing a supercell's atoms lets light drive transitions that the static crystal forbids, by momentum or by symmetry, and it shifts and smears the allowed ones. So the independent-particle spectrum of the main supercell of 56 atoms, from the calculation of the gap against temperature, is compared at rest and as displaced for 300 K. Each is VASP's, in r²SCAN+rVV10 at the held density, on a 3×2×2 mesh of 6 distinct wave vectors, with Gaussians of 0.1 eV. It is used up to 6.12 eV, within which the empty bands cover every transition. The density comes from one wave vector and the mesh need not have the crystal's symmetry, so directions that should be alike can differ a little.

### At rest

The least gap on the mesh is 2.1239 eV. VASP printed these diagonal components:

```
  frequency dependent IMAGINARY DIELECTRIC FUNCTION (independent particle, no local field effects) density-density
     E(ev)      X         Y         Z
    1.000000    0.000000    0.000000    0.000000
    1.100000    0.000000    0.000000    0.000000
    1.200000    0.000000    0.000000    0.000000
    1.300000    0.000000    0.000000    0.000000
    1.400000    0.000000    0.000000    0.000000
    1.500000    0.000000    0.000000    0.000000
    1.600000    0.000000    0.000000    0.000000
    1.700000    0.000000    0.000000    0.000000
    1.800000    0.000001    0.000002    0.000000
    1.900000    0.000616    0.000838    0.000039
    2.000000    0.071744    0.069766    0.003668
    2.100000    1.446002    1.178969    0.067081
    2.200000    6.359482    4.257658    0.414989
    2.300000   10.660488    5.095534    1.374699
    2.400000    9.707215    5.493566    2.360763
    2.500000    8.456315    6.509914    2.951728
    2.600000    8.062353    6.839873    4.822804
    2.700000    6.640209    6.718223    8.487609
    2.800000    5.965126    5.789472    9.426769
    2.900000    6.818659    5.008340    9.051811
    3.000000    8.346405    4.768116    7.851674
    3.100000    9.338342    4.976401    7.735198
    3.200000    8.506684    5.219942    7.380422
    3.300000    6.246634    5.622861    7.236312
    3.400000    4.449616    5.610625    6.865578
    3.500000    3.699521    5.200361    6.173118
    3.600000    3.302184    4.344265    5.700059
    3.700000    2.508531    3.462728    4.908048
    3.800000    1.924882    3.338901    3.349799
    3.900000    1.765689    3.238557    2.408333
    4.000000    1.354875    2.395617    2.005121
    4.100000    0.975287    1.756820    2.007579
    4.200000    0.867470    1.453200    1.852829
    4.300000    0.840767    1.334884    1.895726
    4.400000    0.823261    1.051855    1.578362
    4.500000    0.883867    1.026718    1.266433
    4.600000    0.912874    0.988363    0.905203
    4.700000    0.812808    0.916509    0.690473
    4.800000    0.815712    0.835899    0.859258
    4.900000    0.874370    0.917478    1.227277
    5.000000    0.982582    1.281821    1.471948
    5.100000    1.317054    1.705141    1.265204
    5.200000    1.712730    1.589492    1.271191
    5.300000    1.638826    1.252608    1.356077
    5.400000    1.704796    1.736940    1.319865
    5.500000    2.521393    2.255185    1.367063
    5.600000    4.829394    3.944150    1.524996
    5.700000    6.764323    5.998168    1.576439
    5.800000    3.988906    4.985856    1.792026
    5.900000    2.910924    3.420437    2.100597
    6.000000    4.368514    4.673192    2.212851
    6.100000    5.877995    6.324994    2.463092
```

### At 300 K, pattern 1, forward

The least gap on the mesh is 1.6805 eV. VASP printed these diagonal components:

```
  frequency dependent IMAGINARY DIELECTRIC FUNCTION (independent particle, no local field effects) density-density
     E(ev)      X         Y         Z
    1.000000    0.000000    0.000000    0.000000
    1.100000    0.000000    0.000000    0.000000
    1.200000    0.000000    0.000000    0.000000
    1.300000    0.000000    0.000000    0.000000
    1.400000    0.000081    0.000060    0.000015
    1.500000    0.011058    0.008505    0.001980
    1.600000    0.265635    0.215242    0.048182
    1.700000    1.384293    1.118574    0.263285
    1.800000    2.592037    1.729180    0.527601
    1.900000    3.756141    1.885620    0.778271
    2.000000    4.610103    2.475930    1.024053
    2.100000    5.704802    4.097884    1.517490
    2.200000    6.281868    4.598494    2.297055
    2.300000    7.357741    4.895765    3.069187
    2.400000    8.502380    5.184019    3.775994
    2.500000    9.103325    5.461897    4.929268
    2.600000    9.155547    6.312862    6.148812
    2.700000    8.126819    6.858716    7.608883
    2.800000    6.850349    6.453912    8.844518
    2.900000    6.542371    5.834042    9.337554
    3.000000    6.046073    5.375641    8.311736
    3.100000    6.025165    5.299059    7.356815
    3.200000    5.874708    5.176803    7.148907
    3.300000    4.912222    5.058745    6.965844
    3.400000    4.057125    4.895365    6.276158
    3.500000    3.228978    4.545894    5.351182
    3.600000    2.790005    4.036586    4.582805
    3.700000    2.351649    3.499480    3.772294
    3.800000    1.892031    3.019371    3.153596
    3.900000    1.589249    2.681358    2.673692
    4.000000    1.345732    2.305693    2.280068
    4.100000    1.124749    1.916371    2.016582
    4.200000    0.972699    1.641766    1.758750
    4.300000    0.903646    1.341815    1.537205
    4.400000    0.871132    1.122140    1.372916
    4.500000    0.882780    1.084937    1.248381
    4.600000    0.959730    1.080653    1.207317
    4.700000    1.111292    1.210452    1.299970
    4.800000    1.239340    1.373149    1.301130
    4.900000    1.394932    1.492077    1.227013
    5.000000    1.549657    1.491408    1.363264
    5.100000    1.726346    1.609664    1.440358
    5.200000    1.902944    1.826221    1.333416
    5.300000    2.397464    1.980508    1.411056
    5.400000    2.831882    2.282437    1.494306
    5.500000    3.548087    3.002778    1.576278
    5.600000    4.561446    4.067969    1.718817
    5.700000    3.971553    4.128947    1.895528
    5.800000    3.839473    4.282500    2.320414
    5.900000    4.253245    4.620686    2.859948
    6.000000    4.518397    4.812012    3.220099
    6.100000    4.758686    5.117409    3.662864
```

### At 300 K, pattern 1, reversed

The least gap on the mesh is 1.8614 eV. VASP printed these diagonal components:

```
  frequency dependent IMAGINARY DIELECTRIC FUNCTION (independent particle, no local field effects) density-density
     E(ev)      X         Y         Z
    1.000000    0.000000    0.000000    0.000000
    1.100000    0.000000    0.000000    0.000000
    1.200000    0.000000    0.000000    0.000000
    1.300000    0.000000    0.000000    0.000000
    1.400000    0.000000    0.000000    0.000000
    1.500000    0.000000    0.000000    0.000000
    1.600000    0.000189    0.000195    0.000010
    1.700000    0.018648    0.020958    0.001157
    1.800000    0.359430    0.386306    0.027967
    1.900000    1.687566    1.576080    0.191729
    2.000000    2.811167    2.649306    0.572022
    2.100000    4.318863    3.545635    1.131368
    2.200000    6.733317    4.207054    1.823761
    2.300000    8.456509    4.339467    2.525762
    2.400000    8.185466    4.697529    3.192701
    2.500000    7.601144    5.357061    4.135488
    2.600000    6.928057    5.596068    4.949022
    2.700000    7.642812    5.323592    6.054280
    2.800000    8.277420    5.745567    7.215972
    2.900000    8.107774    5.705420    7.697189
    3.000000    7.576730    5.411601    7.633151
    3.100000    7.229678    5.285621    7.212709
    3.200000    6.377206    4.957130    7.066791
    3.300000    4.908818    4.322710    6.544569
    3.400000    4.115956    4.031698    5.808526
    3.500000    3.662146    3.988902    5.332216
    3.600000    3.216959    3.684274    4.555460
    3.700000    2.885978    3.328414    4.083850
    3.800000    2.586286    2.749547    3.679022
    3.900000    2.217592    2.542297    3.011205
    4.000000    1.711785    2.362083    2.664648
    4.100000    1.511208    1.989795    2.303675
    4.200000    1.343884    1.703818    2.028214
    4.300000    1.180163    1.438846    1.852589
    4.400000    1.023697    1.280348    1.542725
    4.500000    0.978433    1.226120    1.329715
    4.600000    0.977206    1.073164    1.248518
    4.700000    0.948201    1.105180    1.265361
    4.800000    1.085671    1.332002    1.332540
    4.900000    1.403809    1.539206    1.473179
    5.000000    1.592302    1.453028    1.505991
    5.100000    1.651671    1.470307    1.390487
    5.200000    1.775988    1.660410    1.352744
    5.300000    1.996320    1.820546    1.324333
    5.400000    2.462449    2.054069    1.384071
    5.500000    2.998218    2.329694    1.496133
    5.600000    3.398665    2.986899    1.595993
    5.700000    3.972534    4.134867    1.753846
    5.800000    4.277285    4.683389    1.967584
    5.900000    4.306708    4.680324    2.256926
    6.000000    4.750136    4.782659    2.615046
    6.100000    5.419846    5.221341    2.950460
```

### At 300 K, pattern 2, forward

The least gap on the mesh is 1.5957 eV. VASP printed these diagonal components:

```
  frequency dependent IMAGINARY DIELECTRIC FUNCTION (independent particle, no local field effects) density-density
     E(ev)      X         Y         Z
    1.000000    0.000000    0.000000    0.000000
    1.100000    0.000000    0.000000    0.000000
    1.200000    0.000000    0.000000    0.000000
    1.300000    0.000001    0.000003    0.000000
    1.400000    0.000517    0.000878    0.000048
    1.500000    0.038295    0.045281    0.003007
    1.600000    0.520041    0.390677    0.036810
    1.700000    1.617172    0.792440    0.118392
    1.800000    2.174359    0.799212    0.251321
    1.900000    2.936545    1.236352    0.482285
    2.000000    4.037366    2.310944    0.883500
    2.100000    6.152564    3.465255    1.664376
    2.200000    7.919772    4.546096    2.657674
    2.300000    7.568280    5.389711    3.786142
    2.400000    7.578820    6.148300    5.066242
    2.500000    8.437405    6.602340    6.443408
    2.600000    7.837221    6.766559    7.766516
    2.700000    7.169621    6.144361    7.779423
    2.800000    7.240237    5.521745    8.204347
    2.900000    7.151773    5.461709    9.385386
    3.000000    7.050109    5.506468    8.948369
    3.100000    6.247856    4.995889    7.790307
    3.200000    5.214087    4.946476    7.039966
    3.300000    4.354881    5.194909    6.514094
    3.400000    3.452671    4.869141    6.026567
    3.500000    2.912533    4.423833    5.151313
    3.600000    2.515967    4.128681    4.370984
    3.700000    2.138603    3.492890    3.646016
    3.800000    1.775521    3.085477    3.112649
    3.900000    1.477167    2.696425    2.809109
    4.000000    1.248238    2.310882    2.321967
    4.100000    1.040285    1.910913    1.826022
    4.200000    0.918183    1.453138    1.477340
    4.300000    0.899956    1.257785    1.256927
    4.400000    0.887503    1.174578    1.088659
    4.500000    0.896816    1.055392    1.019442
    4.600000    0.926508    1.010486    1.093409
    4.700000    0.947548    1.028309    1.082816
    4.800000    1.004196    1.171287    1.153816
    4.900000    1.231308    1.383264    1.244332
    5.000000    1.339526    1.365458    1.231338
    5.100000    1.402129    1.516927    1.310079
    5.200000    1.639532    1.688054    1.429760
    5.300000    1.993813    1.906277    1.409392
    5.400000    2.555595    2.316205    1.442786
    5.500000    2.895376    2.718393    1.600091
    5.600000    3.672124    3.764068    1.724569
    5.700000    4.869790    4.829945    1.859175
    5.800000    4.428502    4.840814    2.040542
    5.900000    4.020917    4.620416    2.375723
    6.000000    4.606123    4.908475    2.799132
    6.100000    5.533330    5.335498    3.404284
```

### At 300 K, pattern 2, reversed

The least gap on the mesh is 1.8730 eV. VASP printed these diagonal components:

```
  frequency dependent IMAGINARY DIELECTRIC FUNCTION (independent particle, no local field effects) density-density
     E(ev)      X         Y         Z
    1.000000    0.000000    0.000000    0.000000
    1.100000    0.000000    0.000000    0.000000
    1.200000    0.000000    0.000000    0.000000
    1.300000    0.000000    0.000000    0.000000
    1.400000    0.000000    0.000000    0.000000
    1.500000    0.000000    0.000000    0.000000
    1.600000    0.000032    0.000005    0.000001
    1.700000    0.003041    0.000771    0.000132
    1.800000    0.050951    0.036273    0.007175
    1.900000    0.421926    0.557631    0.098708
    2.000000    2.078676    2.352320    0.400150
    2.100000    3.970457    3.640885    0.633083
    2.200000    4.669826    3.518163    0.836138
    2.300000    5.529270    3.773834    1.504861
    2.400000    6.606784    4.600691    2.553624
    2.500000    7.163470    5.758134    3.406980
    2.600000    7.451299    6.074960    4.852474
    2.700000    7.138170    5.442284    6.642824
    2.800000    6.919131    4.787909    7.907916
    2.900000    7.737133    4.728600    8.306334
    3.000000    8.954399    4.998328    7.709793
    3.100000    8.721532    5.285021    7.400125
    3.200000    7.705935    5.169375    6.893111
    3.300000    6.548244    4.716438    6.379726
    3.400000    5.443224    4.519233    5.928342
    3.500000    4.490162    4.209942    5.292606
    3.600000    3.670114    3.723163    4.742490
    3.700000    3.024584    3.197285    4.083999
    3.800000    2.555661    3.151746    3.424858
    3.900000    2.193609    2.841422    2.746422
    4.000000    1.829998    2.205128    2.429068
    4.100000    1.461390    1.793723    2.264077
    4.200000    1.220038    1.593986    2.046974
    4.300000    1.097723    1.470905    1.808067
    4.400000    1.065708    1.394249    1.734057
    4.500000    1.057532    1.315667    1.646843
    4.600000    1.129963    1.355292    1.468018
    4.700000    1.281990    1.527904    1.443308
    4.800000    1.383413    1.616019    1.436827
    4.900000    1.513887    1.631567    1.421938
    5.000000    1.638655    1.590832    1.409696
    5.100000    1.801181    1.518248    1.488097
    5.200000    1.818145    1.565747    1.490909
    5.300000    2.245992    1.903295    1.434244
    5.400000    2.794662    2.446554    1.476178
    5.500000    3.672279    3.480973    1.654404
    5.600000    4.518792    4.385886    1.779875
    5.700000    4.054972    4.488543    1.996015
    5.800000    3.552337    4.535506    2.317327
    5.900000    4.208461    4.870718    2.453196
    6.000000    5.089870    5.250115    2.697838
    6.100000    5.251689    5.084046    3.183006
```

### The onset and the weight

VASP's data file has the same curves more finely. Averaged over the three directions, over steps of 0.02 eV, and over each pair of arrangements, they are:

```
E (eV), at rest, pattern 1, pattern 2
1.38 0.0000 0.0000 0.0001
1.40 0.0000 0.0000 0.0002
1.42 0.0000 0.0001 0.0007
1.44 0.0000 0.0002 0.0016
1.46 0.0000 0.0006 0.0036
1.48 0.0000 0.0016 0.0075
1.50 0.0000 0.0037 0.0147
1.52 0.0000 0.0080 0.0270
1.54 0.0000 0.0161 0.0461
1.56 0.0000 0.0304 0.0740
1.58 0.0000 0.0538 0.1116
1.60 0.0000 0.0891 0.1584
1.62 0.0000 0.1390 0.2124
1.64 0.0000 0.2042 0.2700
1.66 0.0000 0.2834 0.3267
1.68 0.0000 0.3730 0.3782
1.70 0.0000 0.4678 0.4214
1.72 0.0000 0.5629 0.4553
1.74 0.0000 0.6552 0.4813
1.76 0.0000 0.7454 0.5031
1.78 0.0000 0.8376 0.5254
1.80 0.0000 0.9380 0.5539
1.82 0.0000 1.0525 0.5940
1.84 0.0000 1.1840 0.6505
1.86 0.0001 1.3309 0.7276
1.88 0.0002 1.4874 0.8289
1.90 0.0005 1.6455 0.9574
1.92 0.0015 1.7980 1.1152
1.94 0.0040 1.9414 1.3027
1.96 0.0099 2.0774 1.5178
1.98 0.0230 2.2131 1.7562
2.00 0.0499 2.3583 2.0110
2.02 0.1014 2.5228 2.2741
2.04 0.1929 2.7119 2.5370
2.06 0.3440 2.9246 2.7917
2.08 0.5755 3.1532 3.0319
2.10 0.9039 3.3854 3.2531
2.12 1.3356 3.6084 3.4521
2.14 1.8607 3.8133 3.6277
2.16 2.4524 3.9974 3.7797
2.18 3.0710 4.1648 3.9103
2.20 3.6741 4.3236 4.0240
2.22 4.2272 4.4818 4.1275
2.24 4.7103 4.6434 4.2293
2.26 5.1174 4.8061 4.3373
2.28 5.4491 4.9631 4.4575
2.30 5.7052 5.1061 4.5930
2.32 5.8813 5.2296 4.7429
2.34 5.9729 5.3331 4.9046
2.36 5.9841 5.4220 5.0743
2.38 5.9338 5.5049 5.2487
2.40 5.8545 5.5902 5.4258
2.42 5.7840 5.6832 5.6047
2.44 5.7540 5.7845 5.7843
2.46 5.7799 5.8909 5.9628
2.48 5.8588 5.9969 6.1367
2.50 5.9735 6.0975 6.3010
2.52 6.1017 6.1901 6.4495
2.54 6.2262 6.2751 6.5762
2.56 6.3414 6.3553 6.6765
2.58 6.4538 6.4344 6.7477
2.60 6.5764 6.5153 6.7898
2.62 6.7192 6.5992 6.8055
2.64 6.8807 6.6855 6.7996
2.66 7.0450 6.7719 6.7785
2.68 7.1859 6.8559 6.7495
2.70 7.2779 6.9355 6.7198
2.72 7.3072 7.0091 6.6965
2.74 7.2778 7.0759 6.6855
2.76 7.2097 7.1356 6.6915
2.78 7.1299 7.1876 6.7177
2.80 7.0620 7.2306 6.7647
2.82 7.0177 7.2622 6.8298
2.84 6.9955 7.2791 6.9071
2.86 6.9853 7.2769 6.9881
2.88 6.9754 7.2521 7.0638
2.90 6.9592 7.2025 7.1275
2.92 6.9384 7.1294 7.1752
2.94 6.9215 7.0371 7.2061
2.96 6.9196 6.9334 7.2203
2.98 6.9415 6.8270 7.2168
3.00 6.9902 6.7266 7.1931
3.02 7.0615 6.6377 7.1457
3.04 7.1456 6.5628 7.0730
3.06 7.2299 6.5008 6.9768
3.08 7.3012 6.4484 6.8631
3.10 7.3478 6.4016 6.7401
3.12 7.3604 6.3559 6.6159
3.14 7.3333 6.3071 6.4957
3.16 7.2658 6.2508 6.3811
3.18 7.1630 6.1828 6.2705
3.20 7.0349 6.0991 6.1615
3.22 6.8948 5.9972 6.0524
3.24 6.7544 5.8772 5.9431
3.26 6.6205 5.7421 5.8341
3.28 6.4935 5.5980 5.7259
3.30 6.3683 5.4525 5.6180
3.32 6.2384 5.3129 5.5090
3.34 6.0991 5.1841 5.3974
3.36 5.9502 5.0679 5.2821
3.38 5.7958 4.9626 5.1627
3.40 5.6424 4.8643 5.0397
3.42 5.4964 4.7681 4.9138
3.44 5.3620 4.6702 4.7865
3.46 5.2402 4.5682 4.6594
3.48 5.1291 4.4616 4.5345
3.50 5.0244 4.3514 4.4137
3.52 4.9212 4.2396 4.2978
3.54 4.8147 4.1283 4.1863
3.56 4.7015 4.0193 4.0777
3.58 4.5797 3.9136 3.9692
3.60 4.4482 3.8112 3.8583
3.62 4.3064 3.7114 3.7431
3.64 4.1533 3.6131 3.6235
3.66 3.9880 3.5155 3.5012
3.68 3.8112 3.4180 3.3800
3.70 3.6264 3.3203 3.2645
3.72 3.4411 3.2226 3.1593
3.74 3.2653 3.1255 3.0669
3.76 3.1088 3.0297 2.9871
3.78 2.9777 2.9365 2.9169
3.80 2.8725 2.8469 2.8509
3.82 2.7879 2.7616 2.7837
3.84 2.7147 2.6804 2.7113
3.86 2.6424 2.6025 2.6322
3.88 2.5625 2.5268 2.5477
3.90 2.4700 2.4526 2.4607
3.92 2.3643 2.3798 2.3741
3.94 2.2492 2.3088 2.2900
3.96 2.1316 2.2403 2.2093
3.98 2.0196 2.1748 2.1320
4.00 1.9195 2.1118 2.0577
4.02 1.8340 2.0504 1.9858
4.04 1.7615 1.9897 1.9159
4.06 1.6978 1.9291 1.8477
4.08 1.6382 1.8690 1.7810
4.10 1.5800 1.8106 1.7162
4.12 1.5239 1.7553 1.6541
4.14 1.4736 1.7043 1.5958
4.16 1.4332 1.6578 1.5424
4.18 1.4060 1.6151 1.4944
4.20 1.3918 1.5749 1.4519
4.22 1.3875 1.5357 1.4142
4.24 1.3874 1.4965 1.3804
4.26 1.3855 1.4566 1.3500
4.28 1.3762 1.4162 1.3228
4.30 1.3564 1.3758 1.2988
4.32 1.3253 1.3359 1.2782
4.34 1.2848 1.2977 1.2610
4.36 1.2390 1.2621 1.2468
4.38 1.1929 1.2301 1.2349
4.40 1.1517 1.2024 1.2241
4.42 1.1187 1.1796 1.2135
4.44 1.0952 1.1613 1.2022
4.46 1.0797 1.1468 1.1899
4.48 1.0689 1.1352 1.1773
4.50 1.0588 1.1251 1.1654
4.52 1.0457 1.1158 1.1561
4.54 1.0269 1.1070 1.1507
4.56 1.0015 1.0992 1.1504
4.58 0.9703 1.0935 1.1551
4.60 0.9354 1.0914 1.1641
4.62 0.9000 1.0942 1.1756
4.64 0.8672 1.1025 1.1879
4.66 0.8398 1.1164 1.1995
4.68 0.8195 1.1349 1.2096
4.70 0.8071 1.1569 1.2186
4.72 0.8020 1.1805 1.2278
4.74 0.8034 1.2047 1.2387
4.76 0.8102 1.2287 1.2530
4.78 0.8215 1.2527 1.2716
4.80 0.8373 1.2774 1.2944
4.82 0.8580 1.3038 1.3201
4.84 0.8847 1.3324 1.3462
4.86 0.9183 1.3627 1.3702
4.88 0.9593 1.3931 1.3899
4.90 1.0067 1.4214 1.4040
4.92 1.0581 1.4456 1.4126
4.94 1.1104 1.4643 1.4171
4.96 1.1604 1.4774 1.4197
4.98 1.2055 1.4862 1.4232
5.00 1.2452 1.4926 1.4295
5.02 1.2808 1.4989 1.4398
5.04 1.3151 1.5071 1.4539
5.06 1.3506 1.5181 1.4705
5.08 1.3889 1.5320 1.4884
5.10 1.4291 1.5482 1.5061
5.12 1.4678 1.5657 1.5233
5.14 1.5003 1.5837 1.5406
5.16 1.5221 1.6020 1.5592
5.18 1.5300 1.6211 1.5804
5.20 1.5237 1.6422 1.6057
5.22 1.5054 1.6670 1.6358
5.24 1.4796 1.6970 1.6715
5.26 1.4522 1.7331 1.7132
5.28 1.4293 1.7750 1.7612
5.30 1.4168 1.8219 1.8159
5.32 1.4187 1.8721 1.8769
5.34 1.4375 1.9239 1.9437
5.36 1.4734 1.9764 2.0155
5.38 1.5244 2.0297 2.0917
5.40 1.5878 2.0852 2.1723
5.42 1.6602 2.1453 2.2581
5.44 1.7397 2.2135 2.3500
5.46 1.8270 2.2930 2.4491
5.48 1.9271 2.3859 2.5560
5.50 2.0502 2.4926 2.6707
5.52 2.2109 2.6100 2.7924
5.54 2.4249 2.7324 2.9198
5.56 2.7029 2.8521 3.0505
5.58 3.0448 2.9611 3.1811
5.60 3.4339 3.0538 3.3069
5.62 3.8377 3.1280 3.4221
5.64 4.2130 3.1856 3.5209
5.66 4.5151 3.2313 3.5985
5.68 4.7080 3.2709 3.6522
5.70 4.7713 3.3097 3.6817
5.72 4.7036 3.3516 3.6894
5.74 4.5201 3.3982 3.6802
5.76 4.2488 3.4498 3.6605
5.78 3.9257 3.5050 3.6379
5.80 3.5906 3.5617 3.6199
5.82 3.2822 3.6181 3.6127
5.84 3.0335 3.6726 3.6213
5.86 2.8680 3.7253 3.6485
5.88 2.7962 3.7772 3.6948
5.90 2.8156 3.8297 3.7592
5.92 2.9137 3.8841 3.8388
5.94 3.0725 3.9403 3.9297
5.96 3.2743 3.9978 4.0273
5.98 3.5043 4.0564 4.1270
6.00 3.7521 4.1166 4.2250
6.02 4.0092 4.1803 4.3185
6.04 4.2656 4.2504 4.4058
6.06 4.5079 4.3297 4.4867
6.08 4.7197 4.4203 4.5615
6.10 4.8851 4.5224 4.6318
```

Each is summed from zero, a row standing for 0.01 eV on either side, and the table gives the photon energy by which the area reaches each value. Areas are used since the mesh leaves spikes in the curve itself.

| Area under ε₂ from zero (eV) | Reached at rest by (eV) | At 300 K, pattern 1 (eV) | At 300 K, pattern 2 (eV) | Shift (meV) |
| --- | --- | --- | --- | --- |
| 0.01 | 2.057 | 1.645 | 1.615 | −427 ± 15 |
| 0.03 | 2.094 | 1.703 | 1.683 | −401 ± 10 |
| 0.1 | 2.146 | 1.801 | 1.824 | −333 ± 12 |
| 0.3 | 2.212 | 1.941 | 2.000 | −242 ± 29 |
| 1 | 2.344 | 2.177 | 2.216 | −147 ± 20 |
| 3 | 2.667 | 2.550 | 2.584 | −100 ± 17 |

The area in each window, in eV, shows how the motion changes the absorption there.

| Window (eV) | At rest | At 300 K |
| --- | --- | --- |
| 1.0 to 1.5 | 0.0000 | 0.0003 ± 0.0002 |
| 1.5 to 2.0 | 0.0013 | 0.3632 ± 0.0631 |
| 2.0 to 2.5 | 1.9107 | 2.2074 ± 0.0580 |
| 2.5 to 3.0 | 3.4386 | 3.4300 ± 0.0074 |
| 3.0 to 3.5 | 3.2467 | 2.8880 ± 0.0517 |
| 3.5 to 4.0 | 1.6886 | 1.5647 ± 0.0005 |
| 4.0 to 4.5 | 0.6936 | 0.7420 ± 0.0142 |
| 4.5 to 5.0 | 0.4720 | 0.6311 ± 0.0060 |
| 5.0 to 5.5 | 0.7567 | 0.9076 ± 0.0030 |
| 5.5 to 6.0 | 1.7463 | 1.7453 ± 0.0371 |

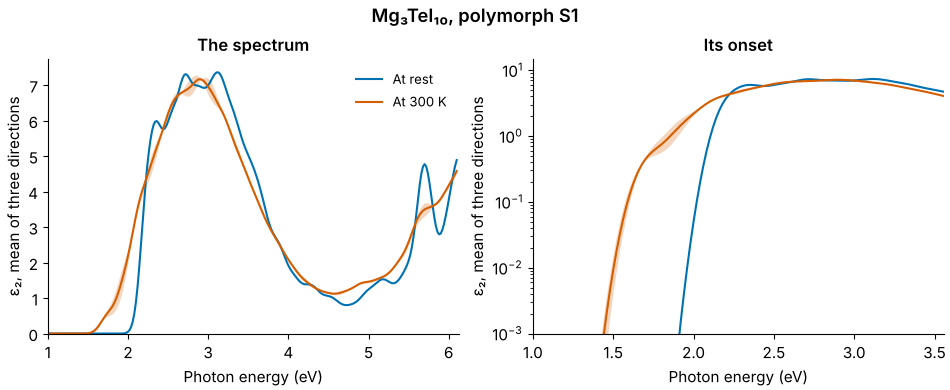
The imaginary part of the permittivity in a supercell of 56 atoms, at rest and displaced as at 300 K, on a linear and a logarithmic scale. The shading spans the two pairs of arrangements. Both curves have the same Gaussian smearing of 0.1 eV.

### Limits

The mesh's least gap at rest is 2.12 eV, against 2.09 eV at the wave vectors where the gap's shift is followed. A mesh this coarse can leave false peaks in either curve, and no finer one was tried.

The smallest areas can follow the smearing's tail and each arrangement's outermost levels, whose least gaps on the mesh are 1.68, 1.86, 1.60 and 1.87 eV. Those depend on the supercell's size, so these shifts aren't the gap's.

Electrons and holes don't interact, the gap is that of r²SCAN+rVV10, and spin–orbit coupling, thermal expansion and polar waves longer than the supercell are left out.

The bars are half the difference between two pairs of arrangements, and at least one in the last digit. They cover sampling alone, and two pairs can agree by chance.

The displacements are those of PET-MAD's harmonic phonons, and DFT's restoring work on them is 1.06 times the harmonic one.

### Wall time and hardware

VASP, r²SCAN+rVV10, self-consistent density and optical spectrum of a supercell of 56 atoms: a median of 7 min of wall time each (6 to 10 over 5 runs, to the nearest minute), on 60 virtual x86-64 CPUs of shared hosts, with one rank on each or on every other one
